# Thermal expansion and heat capacity: PoPtO3, polymorph S1

The nominal charges in PoPtO3 are Po +2, Pt +4 and O -2.

The potential here is PET-MAD (pet-mad-s v1.6.0), an open one that learned r²SCAN and covers these elements. It has no spin–orbit coupling, and no bar covers that. Po is given a mass of 208.98, and the heat and damage of radioactive decay are left out.

A harmonic crystal doesn't expand. A real one does because its frequencies change with strain, so that straining it can lower the phonons' free energy at the cost of some elastic energy. Two routes are taken. The first expands to first order about the static structure, which gives every direction. The second finds the least of the free energy over several volumes, which also gives the bulk modulus against temperature, but it keeps the static shape of the cell at each volume. Neither includes the change of frequency that the phonons' own amplitudes bring.

## Polymorph S1

The structure (Pnma, 20 atoms) was taken from DFT and relaxed again in PET-MAD, since phonons need a structure at rest in the forces that are used. Its volume went from 14.373 to 14.607 Å³ per atom, a change of 1.6%, and the furthest that an atom moved within the cell was 0.077 Å. The conventional cell is then a = 9.876, b = 6.236 and c = 4.743 Å, with α = 90.0°, β = 90.0° and γ = 90.0°.

The force constants come from moving each of the 20 atoms of the primitive cell by ±0.02 Å along three axes, in a supercell of 320 atoms whose shortest repeat is 18.5 Å. On a mesh of 14×10×6 wave vectors, which avoids Γ, the frequencies reach 18.76 THz and average 9.21 THz. The lowest is 0.24 THz, so none is imaginary.

The mesh's modes are spread as follows, per atom of the crystal. Each mode is divided among the elements by their shares of its kinetic energy.

| Frequency (THz) | All | O | Pt | Po |
| --- | --- | --- | --- | --- |
| 0.00 to 0.63 | 0.0044 | 0.0005 | 0.0019 | 0.0020 |
| 0.63 to 1.25 | 0.0388 | 0.0041 | 0.0165 | 0.0182 |
| 1.25 to 1.88 | 0.1436 | 0.0134 | 0.0638 | 0.0664 |
| 1.88 to 2.50 | 0.2081 | 0.0157 | 0.1124 | 0.0800 |
| 2.50 to 3.13 | 0.2044 | 0.0154 | 0.1001 | 0.0889 |
| 3.13 to 3.75 | 0.1745 | 0.0167 | 0.0620 | 0.0959 |
| 3.75 to 4.38 | 0.1721 | 0.0332 | 0.0467 | 0.0922 |
| 4.38 to 5.00 | 0.1825 | 0.0784 | 0.0502 | 0.0539 |
| 5.00 to 5.63 | 0.1282 | 0.0516 | 0.0401 | 0.0365 |
| 5.63 to 6.25 | 0.1433 | 0.0555 | 0.0418 | 0.0460 |
| 6.25 to 6.88 | 0.1111 | 0.0967 | 0.0093 | 0.0051 |
| 6.88 to 7.51 | 0.0889 | 0.0796 | 0.0048 | 0.0045 |
| 8.13 to 8.76 | 0.0005 | 0.0004 | 0.0000 | 0.0000 |
| 8.76 to 9.38 | 0.0123 | 0.0117 | 0.0001 | 0.0005 |
| 9.38 to 10.01 | 0.0250 | 0.0239 | 0.0004 | 0.0007 |
| 10.01 to 10.63 | 0.0315 | 0.0301 | 0.0007 | 0.0008 |
| 10.63 to 11.26 | 0.0456 | 0.0436 | 0.0010 | 0.0010 |
| 11.26 to 11.88 | 0.0657 | 0.0632 | 0.0013 | 0.0012 |
| 11.88 to 12.51 | 0.0298 | 0.0288 | 0.0006 | 0.0004 |
| 12.51 to 13.13 | 0.0670 | 0.0649 | 0.0015 | 0.0006 |
| 13.13 to 13.76 | 0.0849 | 0.0816 | 0.0026 | 0.0006 |
| 13.76 to 14.39 | 0.1374 | 0.1276 | 0.0091 | 0.0007 |
| 14.39 to 15.01 | 0.1870 | 0.1734 | 0.0123 | 0.0013 |
| 15.01 to 15.64 | 0.1110 | 0.1048 | 0.0051 | 0.0010 |
| 15.64 to 16.26 | 0.0175 | 0.0163 | 0.0012 | 0.0000 |
| 16.26 to 16.89 | 0.1105 | 0.1047 | 0.0056 | 0.0002 |
| 16.89 to 17.51 | 0.1282 | 0.1248 | 0.0032 | 0.0002 |
| 17.51 to 18.14 | 0.1625 | 0.1573 | 0.0048 | 0.0004 |
| 18.14 to 18.76 | 0.1837 | 0.1820 | 0.0011 | 0.0006 |

### Heat capacity and entropy

With x = hν/kT, a mode adds k·x²eˣ/(eˣ − 1)² to the heat capacity, k[x/(eˣ − 1) − ln(1 − e⁻ˣ)] to the entropy, and hν/2 + kT ln(1 − e⁻ˣ) to the free energy. These are averaged over the mesh, and given per atom. The mean square frequency is 120.69 THz², which corresponds to a Debye temperature of (h/k)·√(5⟨ν²⟩/3) = 681 K.

| T (K) | Free energy (meV) | Energy (meV) | Entropy (k) | Cv (k) | Cv (J/(g K)) |
| --- | --- | --- | --- | --- | --- |
| 0 | 57.13 | 57.13 | 0.0000 | 0.0000 | 0.0000 |
| 30 | 57.05 | 57.37 | 0.1246 | 0.2926 | 0.0269 |
| 40 | 56.89 | 57.70 | 0.2335 | 0.4727 | 0.0435 |
| 50 | 56.64 | 58.18 | 0.3575 | 0.6425 | 0.0591 |
| 75 | 55.52 | 59.96 | 0.6869 | 0.9867 | 0.0907 |
| 100 | 53.69 | 62.37 | 1.0076 | 1.2456 | 0.1145 |
| 125 | 51.19 | 65.29 | 1.3096 | 1.4655 | 0.1348 |
| 150 | 48.06 | 68.67 | 1.5946 | 1.6629 | 0.1529 |
| 200 | 40.03 | 76.58 | 2.1203 | 1.9929 | 0.1833 |
| 250 | 29.86 | 85.72 | 2.5928 | 2.2376 | 0.2058 |
| 300 | 17.76 | 95.76 | 3.0171 | 2.4131 | 0.2219 |
| 350 | 3.92 | 106.44 | 3.3991 | 2.5390 | 0.2335 |
| 400 | −11.48 | 117.59 | 3.7444 | 2.6306 | 0.2419 |
| 450 | −28.30 | 129.08 | 4.0584 | 2.6986 | 0.2482 |
| 500 | −46.41 | 140.82 | 4.3455 | 2.7500 | 0.2529 |
| 600 | −86.11 | 164.85 | 4.8536 | 2.8208 | 0.2594 |
| 700 | −129.86 | 189.36 | 5.2921 | 2.8658 | 0.2635 |
| 800 | −177.16 | 214.20 | 5.6769 | 2.8959 | 0.2663 |
| 900 | −227.58 | 239.25 | 6.0192 | 2.9171 | 0.2683 |
| 1000 | −280.80 | 264.45 | 6.3274 | 2.9324 | 0.2697 |

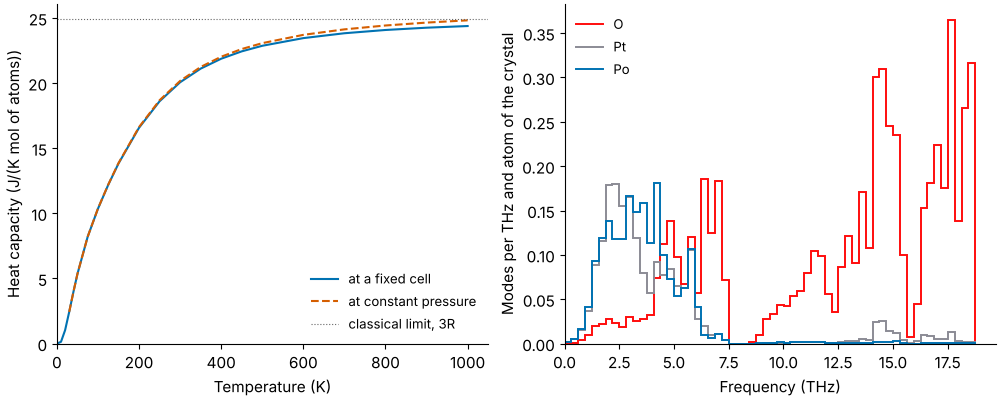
The lattice's heat capacity in S1 (left), and the density of the phonons from which it comes, divided among the elements by their shares of each mode's kinetic energy (right).

### Stiffness

The cell was strained by ±0.6% in each of the six Voigt directions, with shears as engineering strains, and its atoms were relaxed each time. x, y and z are the Cartesian axes in which the conventional cell's unit vectors are a = (0.000, 0.000, −1.000), b = (0.000, 1.000, 0.000), c = (1.000, 0.000, 0.001). Stresses are in GPa, and positive in tension.

| Strain | xx | yy | zz | yz | xz | xy | Energy (meV/atom) | Largest shift (Å) |
| --- | --- | --- | --- | --- | --- | --- | --- | --- |
| +xx | 0.461 | 0.411 | 0.347 | 0.001 | 0.001 | 0.001 | 0.126 | 0.018 |
| −xx | −0.460 | −0.428 | −0.372 | −0.002 | −0.001 | −0.001 | 0.126 | 0.018 |
| +yy | 0.415 | 0.831 | 0.305 | 0.000 | 0.000 | 0.001 | 0.228 | 0.011 |
| −yy | −0.425 | −0.854 | −0.321 | 0.000 | 0.000 | −0.001 | 0.232 | 0.011 |
| +zz | 0.348 | 0.305 | 0.768 | 0.000 | 0.000 | −0.002 | 0.209 | 0.018 |
| −zz | −0.371 | −0.320 | −0.764 | 0.000 | 0.000 | 0.002 | 0.209 | 0.018 |
| +yz | 0.000 | 0.001 | 0.000 | 0.414 | 0.000 | 0.001 | 0.113 | 0.005 |
| −yz | −0.003 | 0.000 | 0.000 | −0.414 | −0.001 | −0.001 | 0.113 | 0.005 |
| +xz | 0.000 | −0.001 | −0.003 | 0.000 | 0.230 | −0.001 | 0.063 | 0.007 |
| −xz | −0.001 | −0.001 | −0.002 | −0.001 | −0.230 | 0.001 | 0.063 | 0.006 |
| +xy | 0.000 | 0.000 | −0.003 | 0.001 | −0.001 | 0.372 | 0.101 | 0.006 |
| −xy | −0.002 | −0.002 | 0.001 | −0.001 | 0.001 | −0.372 | 0.101 | 0.006 |

Each column of the stiffness is the difference between two such stresses over 0.012. So C₁₁ = (0.461 − (−0.460))/0.012 = 76.7 GPa. Making the matrix symmetric and giving it the relaxed structure's symmetry changes no entry by more than 0.1 GPa.

| C (GPa) | xx | yy | zz | yz | xz | xy |
| --- | --- | --- | --- | --- | --- | --- |
| xx | 76.7 | 70.0 | 59.9 | 0.3 | 0.1 | 0.2 |
| yy | 70.0 | 140.4 | 52.1 | 0.0 | 0.0 | 0.2 |
| zz | 59.9 | 52.1 | 127.6 | 0.0 | 0.0 | −0.3 |
| yz | 0.3 | 0.0 | 0.0 | 69.0 | 0.1 | 0.1 |
| xz | 0.1 | 0.0 | 0.0 | 0.1 | 38.3 | −0.1 |
| xy | 0.2 | 0.2 | −0.3 | 0.1 | −0.1 | 62.0 |

Its least eigenvalue is 24.4 GPa, so it resists every strain. Its inverse is the compliance S, and one over the sum of S's upper left nine entries is the static bulk modulus under even pressure, 72.7 GPa.

### Grüneisen parameters

The force constants were calculated again in each of the twelve strained cells. A mode with eigenvector e and angular frequency ω then has γᵢ = −⟨e|∂D/∂εᵢ|e⟩/(2ω²) = −∂ln ω/∂εᵢ, where D is the dynamical matrix, and its volume parameter is the mean of γ along x, y and z. The optical modes at Γ are these. Modes within 0.005 THz share their mean. No separate long-range electric term is added to the phonons, so the splitting of longitudinal from transverse optical modes is missing at Γ and rough near it.

| Mode | THz | Mostly | γ xx | γ yy | γ zz | γ volume |
| --- | --- | --- | --- | --- | --- | --- |
| 4 | 1.69 | Po 92% | 0.77 | 0.17 | −0.08 | 0.29 |
| 5 | 1.82 | Po 95% | 1.24 | 2.01 | 0.91 | 1.39 |
| 6 | 1.89 | Pt 90% | 3.49 | 2.25 | 3.26 | 3.00 |
| 7 | 1.91 | Pt 61% | 3.83 | 4.82 | 1.26 | 3.31 |
| 8 | 2.16 | Pt 87% | 0.33 | 0.62 | 0.95 | 0.63 |
| 9 | 2.26 | Po 59% | 0.86 | 0.62 | 0.77 | 0.75 |
| 10 | 2.69 | Po 53% | 1.83 | 1.73 | 0.20 | 1.25 |
| 11 | 3.08 | Pt 81% | 0.17 | −0.09 | 0.45 | 0.18 |
| 12 | 3.15 | Pt 85% | 1.12 | 0.37 | 0.72 | 0.74 |
| 13 | 3.42 | Po 93% | 0.52 | 1.91 | 1.48 | 1.30 |
| 14 | 3.60 | Po 87% | 0.71 | 1.41 | 0.68 | 0.93 |
| 15 | 3.63 | O 91% | −0.94 | 1.36 | 3.63 | 1.35 |
| 16 | 3.66 | Pt 57% | 0.31 | 0.09 | 0.24 | 0.21 |
| 17 | 3.71 | Po 77% | 0.54 | 2.01 | 0.72 | 1.09 |
| 18 | 4.32 | Pt 88% | 0.68 | 1.94 | 0.49 | 1.04 |
| 19 | 4.50 | Po 91% | 0.01 | 0.75 | −1.05 | −0.10 |
| 20 | 4.77 | Pt 78% | 0.31 | 0.75 | 0.51 | 0.52 |
| 21 | 4.79 | O 91% | −0.38 | −1.05 | 1.65 | 0.08 |
| 22 | 4.92 | O 89% | −0.63 | 2.04 | 0.34 | 0.58 |
| 23 | 4.95 | Pt 68% | 0.48 | 1.35 | 0.23 | 0.69 |
| 24 | 5.23 | Po 99% | 0.78 | 0.95 | 0.13 | 0.62 |
| 25 | 5.28 | Pt 52% | 0.25 | 1.03 | 0.09 | 0.46 |
| 26 | 5.39 | Po 42% | −0.14 | 0.90 | 0.12 | 0.29 |
| 27 | 6.05 | Pt 50% | 0.11 | 0.54 | −0.01 | 0.22 |
| 28 | 6.27 | O 88% | −0.58 | 0.87 | 1.10 | 0.46 |
| 29 | 6.37 | O 77% | −0.31 | −0.03 | 1.35 | 0.34 |
| 30 | 6.39 | O 80% | −0.39 | −0.17 | 1.34 | 0.26 |
| 31 | 6.86 | O 93% | −0.41 | 0.92 | 0.73 | 0.41 |
| 32 | 7.41 | O 89% | −0.63 | 0.52 | 0.47 | 0.12 |
| 33 | 8.64 | O 94% | 1.30 | 2.01 | −1.59 | 0.57 |
| 34 | 9.35 | O 98% | 1.56 | 2.88 | 0.22 | 1.56 |
| 35 | 11.45 | O 95% | 0.82 | 0.89 | −0.41 | 0.43 |
| 36 | 11.61 | O 90% | 0.89 | 1.53 | 0.23 | 0.89 |
| 37 | 11.68 | O 98% | −0.10 | 1.02 | 0.47 | 0.46 |
| 38 | 12.71 | O 99% | 0.09 | 1.50 | 0.39 | 0.66 |
| 39 | 13.53 | O 100% | 0.44 | 0.96 | 0.43 | 0.61 |
| 40 | 14.27 | O 97% | 0.13 | 0.73 | 0.70 | 0.52 |
| 41 | 14.60 | O 90% | 0.35 | 0.78 | 0.83 | 0.65 |
| 42 | 14.60 | O 88% | 0.35 | 0.78 | 0.83 | 0.65 |
| 43 | 14.63 | O 90% | 0.35 | 0.04 | 1.13 | 0.51 |
| 44 | 15.31 | O 92% | 0.28 | 0.86 | 0.58 | 0.57 |
| 45 | 15.33 | O 96% | 0.06 | 0.26 | 0.48 | 0.27 |
| 46 | 15.37 | O 98% | 0.02 | 0.20 | 0.50 | 0.24 |
| 47 | 15.45 | O 99% | 0.27 | 1.26 | 0.39 | 0.64 |
| 48 | 15.53 | O 98% | −0.14 | 0.25 | 0.37 | 0.16 |
| 49 | 16.08 | O 90% | 0.84 | 0.33 | 0.82 | 0.67 |
| 50 | 16.22 | O 98% | 0.91 | 0.69 | 0.42 | 0.67 |
| 51 | 16.71 | O 100% | 0.69 | −0.25 | 0.80 | 0.41 |
| 52 | 16.86 | O 92% | 0.60 | 0.12 | 0.98 | 0.57 |
| 53 | 17.20 | O 95% | 0.69 | 0.12 | 0.78 | 0.53 |
| 54 | 17.35 | O 93% | 0.89 | 0.53 | 0.55 | 0.66 |
| 55 | 17.37 | O 99% | 0.45 | −0.39 | 0.40 | 0.15 |
| 56 | 17.49 | O 100% | 0.97 | 0.50 | 0.73 | 0.73 |
| 57 | 18.09 | O 97% | 0.64 | 0.73 | 0.24 | 0.54 |
| 58 | 18.43 | O 100% | 0.87 | 0.32 | 0.52 | 0.57 |
| 59 | 18.48 | O 100% | 0.58 | −0.04 | 0.32 | 0.29 |
| 60 | 18.77 | O 99% | 0.89 | 0.45 | 0.52 | 0.62 |

Over the whole mesh, with the branches numbered by frequency at each wave vector:

| Branch | Range (THz) | Mean γ | Its standard deviation | Heat capacity at 300 K (k) | Mostly |
| --- | --- | --- | --- | --- | --- |
| 1 | 0.24 to 1.60 | 0.23 | 0.51 | 0.997 | Po 46% |
| 2 | 0.28 to 1.71 | 0.49 | 0.56 | 0.996 | Pt 45% |
| 3 | 0.53 to 1.94 | 1.16 | 0.73 | 0.994 | Po 48% |
| 4 | 1.40 to 2.09 | 1.14 | 0.97 | 0.993 | Pt 46% |
| 5 | 1.55 to 2.25 | 1.42 | 0.75 | 0.991 | Pt 48% |
| 6 | 1.88 to 2.35 | 1.45 | 0.72 | 0.990 | Pt 56% |
| 7 | 1.97 to 2.64 | 1.26 | 0.62 | 0.989 | Pt 56% |
| 8 | 1.98 to 2.78 | 1.08 | 0.62 | 0.988 | Pt 57% |
| 9 | 2.25 to 2.91 | 0.80 | 0.38 | 0.985 | Pt 50% |
| 10 | 2.53 to 2.98 | 0.82 | 0.37 | 0.984 | Pt 55% |
| 11 | 2.62 to 3.12 | 0.72 | 0.26 | 0.982 | Pt 47% |
| 12 | 2.65 to 3.24 | 0.72 | 0.22 | 0.981 | Po 50% |
| 13 | 3.02 to 3.57 | 0.83 | 0.21 | 0.977 | Po 55% |
| 14 | 3.10 to 3.61 | 0.83 | 0.20 | 0.976 | Po 53% |
| 15 | 3.28 to 3.88 | 0.88 | 0.22 | 0.974 | Po 55% |
| 16 | 3.35 to 3.95 | 0.89 | 0.20 | 0.971 | Po 60% |
| 17 | 3.78 to 4.22 | 0.85 | 0.18 | 0.966 | Po 51% |
| 18 | 3.90 to 4.40 | 0.72 | 0.20 | 0.964 | Po 52% |
| 19 | 3.97 to 4.57 | 0.50 | 0.20 | 0.961 | Po 49% |
| 20 | 4.14 to 4.76 | 0.52 | 0.17 | 0.959 | Po 42% |
| 21 | 4.45 to 4.86 | 0.75 | 0.21 | 0.955 | O 44% |
| 22 | 4.53 to 4.94 | 0.77 | 0.15 | 0.953 | O 42% |
| 23 | 4.80 to 5.32 | 0.53 | 0.11 | 0.948 | O 55% |
| 24 | 4.91 to 5.54 | 0.52 | 0.11 | 0.945 | O 42% |
| 25 | 5.23 to 5.86 | 0.39 | 0.10 | 0.937 | O 38% |
| 26 | 5.41 to 5.88 | 0.28 | 0.07 | 0.934 | O 36% |
| 27 | 5.65 to 6.09 | 0.25 | 0.09 | 0.930 | Po 34% |
| 28 | 5.71 to 6.21 | 0.30 | 0.09 | 0.927 | O 44% |
| 29 | 6.26 to 6.76 | 0.35 | 0.16 | 0.915 | O 83% |
| 30 | 6.28 to 6.84 | 0.15 | 0.11 | 0.914 | O 90% |
| 31 | 6.78 to 7.23 | 0.28 | 0.10 | 0.902 | O 89% |
| 32 | 6.84 to 7.40 | 0.18 | 0.06 | 0.897 | O 90% |
| 33 | 8.74 to 11.28 | 0.79 | 0.13 | 0.816 | O 95% |
| 34 | 9.25 to 11.63 | 0.80 | 0.19 | 0.789 | O 96% |
| 35 | 10.29 to 12.03 | 0.64 | 0.10 | 0.765 | O 96% |
| 36 | 10.57 to 12.26 | 0.66 | 0.12 | 0.752 | O 96% |
| 37 | 11.81 to 13.31 | 0.54 | 0.05 | 0.715 | O 97% |
| 38 | 12.50 to 13.50 | 0.58 | 0.04 | 0.704 | O 97% |
| 39 | 13.04 to 14.08 | 0.58 | 0.07 | 0.685 | O 96% |
| 40 | 13.45 to 14.37 | 0.53 | 0.05 | 0.674 | O 96% |
| 41 | 13.93 to 14.57 | 0.60 | 0.05 | 0.660 | O 93% |
| 42 | 13.97 to 14.63 | 0.63 | 0.08 | 0.656 | O 91% |
| 43 | 14.13 to 14.80 | 0.65 | 0.07 | 0.651 | O 90% |
| 44 | 14.16 to 15.23 | 0.62 | 0.09 | 0.648 | O 92% |
| 45 | 14.42 to 15.26 | 0.39 | 0.07 | 0.639 | O 94% |
| 46 | 14.47 to 15.40 | 0.40 | 0.09 | 0.634 | O 95% |
| 47 | 14.68 to 15.67 | 0.46 | 0.10 | 0.626 | O 94% |
| 48 | 14.81 to 15.74 | 0.51 | 0.11 | 0.623 | O 93% |
| 49 | 16.13 to 16.90 | 0.68 | 0.02 | 0.578 | O 94% |
| 50 | 16.16 to 16.99 | 0.68 | 0.02 | 0.576 | O 94% |
| 51 | 16.49 to 17.19 | 0.49 | 0.07 | 0.562 | O 97% |
| 52 | 16.57 to 17.33 | 0.47 | 0.07 | 0.556 | O 97% |
| 53 | 17.02 to 17.76 | 0.43 | 0.05 | 0.543 | O 96% |
| 54 | 17.11 to 17.82 | 0.41 | 0.07 | 0.539 | O 97% |
| 55 | 17.40 to 17.89 | 0.51 | 0.13 | 0.534 | O 96% |
| 56 | 17.55 to 18.00 | 0.50 | 0.09 | 0.530 | O 97% |
| 57 | 17.91 to 18.45 | 0.43 | 0.05 | 0.515 | O 99% |
| 58 | 18.15 to 18.52 | 0.45 | 0.09 | 0.510 | O 99% |
| 59 | 18.40 to 18.64 | 0.47 | 0.11 | 0.504 | O 99% |
| 60 | 18.47 to 18.76 | 0.54 | 0.07 | 0.501 | O 99% |

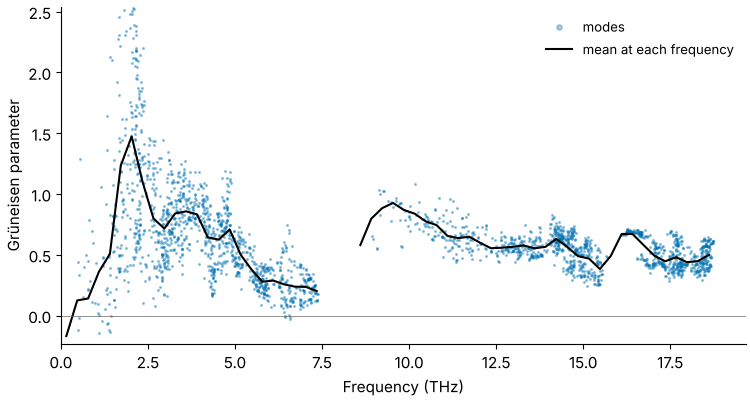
The volume Grüneisen parameters of 2,500 modes of S1 picked at random from the mesh, of which 25 lie outside the plot. A positive one softens as the crystal swells. Modes with a negative one hold 1.2% of the heat capacity at 300 K.

### Expansion to first order

Warming at a fixed cell builds up a thermal pressure, positive in compression, whose slope with temperature is Σ c·γᵢ/V over the modes, where c is a mode's heat capacity. Letting the cell yield turns that into α = S·Σ c·γ/V. At 300 K, Cv = 2.4131 k per atom and V = 14.607 Å³ per atom, so Cv/V = 2.2808 MPa/K.

| Direction | γ, weighted by heat capacity | Thermal pressure's slope (MPa/K) | α (10⁻⁶/K) |
| --- | --- | --- | --- |
| xx | 0.396 | 0.903 | −11.16 |
| yy | 0.921 | 2.101 | 17.00 |
| zz | 0.628 | 1.431 | 9.51 |
| yz | −0.005 | −0.012 | −0.14 |
| xz | 0.000 | 0.001 | 0.05 |
| xy | 0.002 | 0.005 | 0.12 |

The first three add up to a volume coefficient of 15.3×10⁻⁶/K, and the shears are engineering strains. The tensor's principal values are −11.2, 9.5, 17.0×10⁻⁶/K. Zero-point motion alone swells the static cell by 0.41% in volume. The heat capacity at constant pressure adds T·V·α·C·α, which is 0.0125 k per atom at 300 K.

| T (K) | γ = αBV/Cv | α along a (10⁻⁶/K) | along b | along c | α volume | Volume over the static one (%) | Cp (J/(K mol of atoms)) |
| --- | --- | --- | --- | --- | --- | --- | --- |
| 30 | 0.760 | 1.15 | 1.83 | −0.09 | 2.89 | 0.412 | 2.433 |
| 40 | 0.733 | 1.80 | 3.27 | −0.57 | 4.50 | 0.415 | 3.931 |
| 50 | 0.687 | 2.55 | 4.84 | −1.65 | 5.74 | 0.421 | 5.344 |
| 75 | 0.598 | 4.36 | 8.27 | −4.97 | 7.66 | 0.438 | 8.210 |
| 100 | 0.548 | 5.70 | 10.77 | −7.60 | 8.88 | 0.458 | 10.370 |
| 125 | 0.522 | 6.67 | 12.59 | −9.32 | 9.94 | 0.482 | 12.207 |
| 150 | 0.507 | 7.40 | 13.91 | −10.35 | 10.96 | 0.508 | 13.857 |
| 200 | 0.495 | 8.42 | 15.57 | −11.18 | 12.81 | 0.568 | 16.624 |
| 250 | 0.491 | 9.08 | 16.48 | −11.28 | 14.27 | 0.635 | 18.683 |
| 300 | 0.489 | 9.51 | 17.00 | −11.16 | 15.35 | 0.710 | 20.167 |
| 350 | 0.489 | 9.80 | 17.31 | −10.98 | 16.14 | 0.788 | 21.239 |
| 400 | 0.489 | 10.00 | 17.52 | −10.81 | 16.71 | 0.871 | 22.026 |
| 450 | 0.489 | 10.15 | 17.66 | −10.66 | 17.15 | 0.955 | 22.615 |
| 500 | 0.489 | 10.26 | 17.76 | −10.54 | 17.48 | 1.042 | 23.067 |
| 600 | 0.489 | 10.41 | 17.88 | −10.36 | 17.93 | 1.219 | 23.705 |
| 700 | 0.489 | 10.50 | 17.96 | −10.24 | 18.22 | 1.400 | 24.126 |
| 800 | 0.489 | 10.56 | 18.00 | −10.15 | 18.42 | 1.583 | 24.423 |
| 900 | 0.489 | 10.61 | 18.04 | −10.09 | 18.55 | 1.768 | 24.646 |
| 1000 | 0.489 | 10.64 | 18.06 | −10.05 | 18.65 | 1.954 | 24.819 |

Under 30 K the mesh is too coarse for the few modes that count.

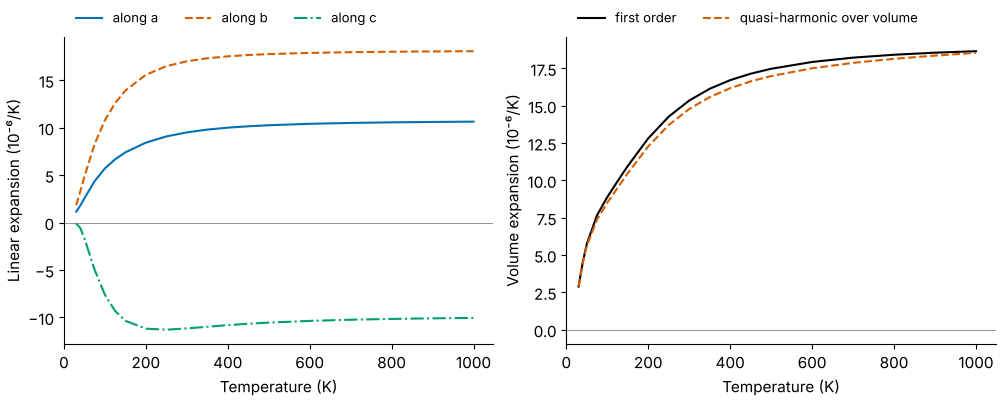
The coefficients of thermal expansion of S1, along the conventional cell's axes to first order (left) and of its volume (right). The quasi-harmonic curve ends where its least free energy leaves the volumes in the fit, or at 1,000 K.

### The quasi-harmonic approximation over volume

At each of these volumes the cell's shape and the atoms were relaxed in the static potential, and the phonons were calculated again. Energies are in meV per atom, the static one being measured from the static minimum.

| Change (%) | Volume (Å³/atom) | Static energy | Static pressure (GPa) | Lowest mode (THz) | Mean (THz) | Phonons' free energy at 0 K | 300 K | 600 K | 900 K | In the fit |
| --- | --- | --- | --- | --- | --- | --- | --- | --- | --- | --- |
| 0.0 | 14.607 | 0.00 | 0.000 | 0.24 | 9.210 | 57.13 | 17.76 | −86.11 | −227.58 | yes |
| 1.0 | 14.753 | 0.33 | −0.709 | 0.24 | 9.168 | 56.87 | 17.30 | −86.89 | −228.73 | yes |
| 2.0 | 14.899 | 1.28 | −1.383 | 0.24 | 9.127 | 56.62 | 16.86 | −87.66 | −229.83 | yes |
| 3.5 | 15.118 | 3.83 | −2.335 | 0.24 | 9.070 | 56.27 | 16.23 | −88.74 | −231.41 | yes |
| 5.0 | 15.337 | 7.64 | −3.216 | 0.24 | 9.015 | 55.92 | 15.63 | −89.77 | −232.90 | yes |
| 7.0 | 15.630 | 14.49 | −4.278 | 0.24 | 8.940 | 55.46 | 14.84 | −91.14 | −234.88 | yes |
| 9.5 | 15.995 | 25.57 | −5.401 | 0.24 | 8.836 | 54.81 | 13.68 | −93.14 | −237.80 | yes |

The scan's 2 volumes below the static one aren't shown, and the fit uses 2 of them.

The static energy is fitted by a third-order Birch–Murnaghan curve, which gives the calculated pressures within 0.05 GPa, and the phonons' free energy by a parabola, which misses it at 300 K by at most 0.082 meV per atom. Their sum F is least at the equilibrium volume. There B = V·∂²F/∂V², α = (∂s/∂V)/B with s the entropy, and Cp = Cv + T·V·B·α².

| T (K) | Volume (Å³/atom) | B (GPa) | α volume (10⁻⁶/K) | The same to first order | Cp (J/(K mol of atoms)) |
| --- | --- | --- | --- | --- | --- |
| 0 | 14.6643 | 72.4 | 0.0 | 0.0 | 0.000 |
| 50 | 14.6655 | 72.3 | 5.6 | 5.7 | 5.355 |
| 75 | 14.6681 | 72.3 | 7.4 | 7.7 | 8.216 |
| 100 | 14.6710 | 72.2 | 8.5 | 8.9 | 10.371 |
| 125 | 14.6744 | 72.2 | 9.5 | 9.9 | 12.205 |
| 150 | 14.6781 | 72.1 | 10.5 | 11.0 | 13.852 |
| 200 | 14.6865 | 72.0 | 12.3 | 12.8 | 16.608 |
| 250 | 14.6958 | 71.8 | 13.7 | 14.3 | 18.654 |
| 300 | 14.7063 | 71.6 | 14.8 | 15.3 | 20.125 |
| 350 | 14.7176 | 71.4 | 15.6 | 16.1 | 21.183 |
| 400 | 14.7294 | 71.2 | 16.2 | 16.7 | 21.956 |
| 450 | 14.7415 | 71.0 | 16.6 | 17.1 | 22.533 |
| 500 | 14.7537 | 70.8 | 17.0 | 17.5 | 22.972 |
| 600 | 14.7793 | 70.4 | 17.5 | 17.9 | 23.583 |
| 700 | 14.8054 | 70.0 | 17.9 | 18.2 | 23.980 |
| 800 | 14.8323 | 69.5 | 18.1 | 18.4 | 24.253 |
| 900 | 14.8591 | 69.1 | 18.4 | 18.6 | 24.452 |
| 1000 | 14.8868 | 68.7 | 18.5 | 18.7 | 24.602 |

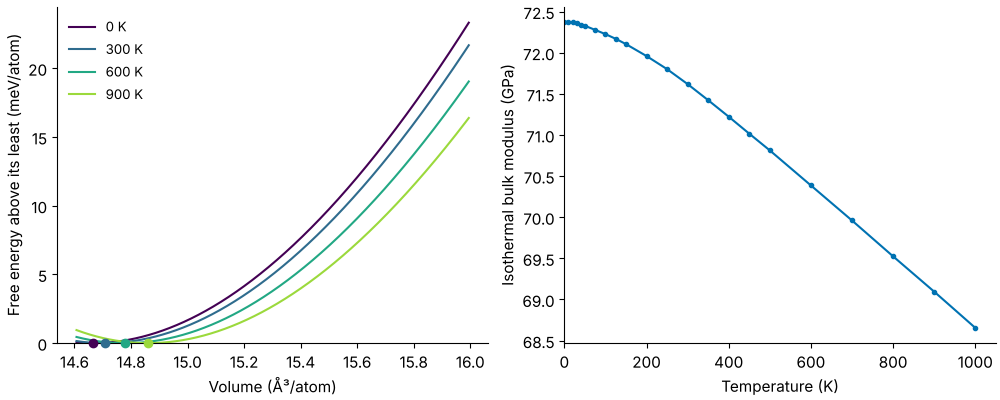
The fitted quasi-harmonic free energy of S1 against volume, each curve measured from its own lowest value, with a dot on each minimum that lies inside the range (left). The bulk modulus is the curvature at the minimum (right). Volumes below the static one aren't shown.

### Error bars

The first-order calculation was repeated with a supercell of 160 atoms, a mesh of 10×8×4 and strains of ±1.0%. Its lowest mode is 0.05i THz. At 300 K the two runs give the following.

| Run | α along a (10⁻⁶/K) | along b | along c | α volume | γ = αBV/Cv | Static B (GPa) | Cp (J/(K mol of atoms)) | Entropy (J/(K mol of atoms)) |
| --- | --- | --- | --- | --- | --- | --- | --- | --- |
| Main | 9.51 | 17.00 | −11.16 | 15.35 | 0.49 | 72.73 | 20.17 | 25.09 |
| Repeated | 9.52 | 16.86 | −10.77 | 15.62 | 0.50 | 72.78 | 20.16 | 25.12 |

The fit over volume was repeated without an outer volume.

| Fit | B (GPa) | α volume (10⁻⁶/K) |
| --- | --- | --- |
| All volumes | 71.62 | 14.78 |
| Without the smallest | 71.62 | 14.39 |
| Without the largest | 72.32 | 14.99 |

The potential was tested against r²SCAN+rVV10 in a cell of 20 atoms of S1, at rest and with every atom moved at random by about 0.06 Å along each axis, one way and then the opposite way. The part of the forces that changes sign is harmonic, and the part that keeps its sign is anharmonic.

| Part | DFT's rms force (eV/Å) | The potential's over DFT's, by least squares | Rms miss |
| --- | --- | --- | --- |
| Harmonic | 1.7137 | 0.99 | 4% |
| Anharmonic | 0.4356 | 0.97 | 7% |

Scaling each set of constants to match DFT gives a further row. The expansion goes as the cubic constants over the square of the harmonic ones, γ as their plain ratio, B as the harmonic ones, and the entropy as −1.5R times their logarithm.

| Value | Source | Arithmetic | Change |
| --- | --- | --- | --- |
| Volume expansion, first order (10⁻⁶/K) | supercell, mesh and strain | 15.62 − 15.35 | 0.27 |
| Volume expansion, first order (10⁻⁶/K) | the two theories | 14.78 − 15.35 | −0.57 |
| Volume expansion, first order (10⁻⁶/K) | the potential against DFT | 15.35 × (0.99²/0.97 − 1) | 0.16 |
| Volume expansion, quasi-harmonic over volume (10⁻⁶/K) | the two theories | 15.35 − 14.78 | 0.57 |
| Volume expansion, quasi-harmonic over volume (10⁻⁶/K) | the fit's range | 14.39 − 14.78 | −0.39 |
| Volume expansion, quasi-harmonic over volume (10⁻⁶/K) | the potential against DFT | 14.78 × (0.99²/0.97 − 1) | 0.15 |
| Grüneisen parameter, αBV/Cv | supercell, mesh and strain | 0.50 − 0.49 | 0.01 |
| Grüneisen parameter, αBV/Cv | the two theories | −0.57 × 0.0319, which is BV/Cv in 10⁶ K | −0.02 |
| Grüneisen parameter, αBV/Cv | the potential against DFT | 0.49 × (0.99/0.97 − 1) | 0.01 |
| Cp (J/(K mol of atoms)) | supercell, mesh and strain | 20.16 − 20.17 | −0.01 |
| Cp (J/(K mol of atoms)) | the expansion's bar | 2 × 0.65/37.66 × 0.10, which is Cp − Cv; 37.66 is the sum of the principal expansions without their signs | 0.00 |
| Vibrational entropy (J/(K mol of atoms)) | supercell, mesh and strain | 25.12 − 25.09 | 0.03 |
| Vibrational entropy (J/(K mol of atoms)) | the potential against DFT | 1.5R × ln 0.99 | −0.13 |
| Static bulk modulus (GPa) | supercell, mesh and strain | 72.78 − 72.73 | 0.05 |
| Static bulk modulus (GPa) | the potential against DFT | 72.73 × (1/0.99 − 1) | 0.73 |
| Bulk modulus, quasi-harmonic over volume (GPa) | the fit's range | 72.32 − 71.62 | 0.70 |
| Bulk modulus, quasi-harmonic over volume (GPa) | the potential against DFT | 71.62 × (1/0.99 − 1) | 0.72 |

A value's bar is the root of the sum of the squares of its changes, and at least one in the last place that is printed.

## The polymorph's values

| At 300 K | Value | Error bar | The bar covers |
| --- | --- | --- | --- |
| Volume expansion, first order (10⁻⁶/K) | 15.3 | ±0.7 | supercell, mesh and strain; the two theories; the potential against DFT |
| Volume expansion, quasi-harmonic over volume (10⁻⁶/K) | 14.8 | ±0.7 | the two theories; the fit's range; the potential against DFT |
| Grüneisen parameter, αBV/Cv | 0.49 | ±0.02 | supercell, mesh and strain; the two theories; the potential against DFT |
| Cp (J/(K mol of atoms)) | 20.17 | ±0.01 | supercell, mesh and strain; the expansion's bar |
| Vibrational entropy (J/(K mol of atoms)) | 25.09 | ±0.13 | supercell, mesh and strain; the potential against DFT |
| Static bulk modulus (GPa) | 72.7 | ±0.7 | supercell, mesh and strain; the potential against DFT |
| Bulk modulus, quasi-harmonic over volume (GPa) | 71.6 | ±1.0 | the fit's range; the potential against DFT |
| Cp (J/(g K)) | 0.223 | ±0.001 | supercell, mesh and strain; the expansion's bar |
| Debye temperature of the hot limit, from the mean square frequency (K) | 681 | not calculated | nothing |

The linear expansion of S1 at 300 K, to first order and in 10⁻⁶/K, is:

| Run | Along a | Along b | Along c | Least principal value | Middle | Greatest |
| --- | --- | --- | --- | --- | --- | --- |
| Main | 9.5 | 17.0 | −11.2 | −11.2 | 9.5 | 17.0 |
| Repeated with other settings | 9.5 | 16.9 | −10.8 | −10.8 | 9.5 | 16.9 |

No bar covers anharmonicity beyond the quasi-harmonic level or the functional's error. The test against DFT enters only as overall ratios of the forces in a fixed cell, and strains nothing, so the potential's error can be far over these bars, most of all in the bulk modulus. As relaxed in the potential, S1 has only the symmetry P1 within the tolerance used, so tensors' entries that DFT's Pnma forbids, and small differences between its equal sites, shouldn't be trusted. This potential isn't exactly invariant under rotation, so that need not be a real distortion. No separate long-range electric term is added to the phonons, so the splitting of longitudinal from transverse optical modes is missing at Γ and rough near it. Values above room temperature assume that the phase survives.
